# The vibrations of Sn2B2OF8

The nominal charges in Sn2B2OF8 are Sn +2, B +3, O -2 and F -1. These are the harmonic vibrations of its low states, in a learned interatomic potential.

## S1, at 0.0 meV/atom

Harmonic phonons, in a supercell of 65 atoms: the mean frequency is 12.10 THz and the highest 35.13 THz.
At Γ, in THz: 0.00 0.00 0.00 1.79 2.10 2.12 2.72 2.98 3.20 3.23 3.56 3.78 4.19 4.75 5.54 5.88 6.79 7.97 8.82 9.22 9.39 9.77 10.44 11.67 11.92 13.80 14.52 14.96 16.59 17.57 18.96 22.50 24.32 28.56 30.90 31.64 32.04 32.49 34.24
This small supercell only interpolates most wave vectors, so imaginary modes in it are weak evidence of instability. They came out at q = (0, 0, 0.5), 2.14i THz; q = (0, 0, 0.333), 1.93i THz; q = (0.333, 0, 0.333), 1.45i THz; q = (0.333, 0, 0), 1.33i THz.
On the mesh, 2.3% of the modes came out below 0.3i THz. Imaginary modes count as real in what follows.
The zero-point energy is 75.3 meV/atom. The vibrational free energy is 35.8 meV/atom at 300 K and -196.7 at 900 K, with entropies of 2.90 and 5.71 k per atom.

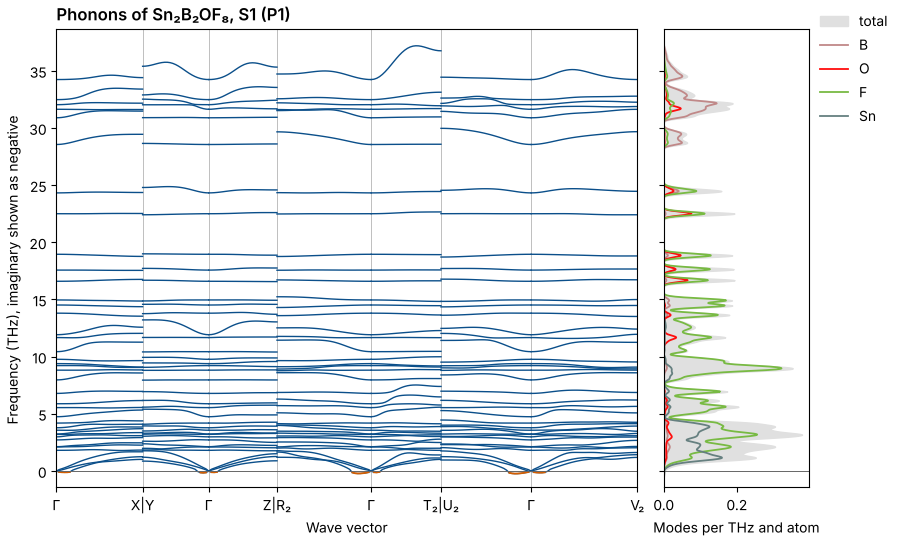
The phonon dispersion of S1, the lowest state, and its density of states by element, from finite displacements in a supercell of 832 atoms in the learned potential, with no splitting of longitudinal and transverse optical modes at Γ. A branch dips to 0.23i THz, but only where it is interpolated: at the wave vectors that the supercell holds, none is imaginary. The search's smaller supercell had given 2.14i THz at q = (0, 0, 0.5), which this one doesn't bear out. The top tenth of the frequency range, which ends near 37.2 THz, is 78% B by kinetic energy, and the lowest 15% of the modes are 48% Sn and 45% F.

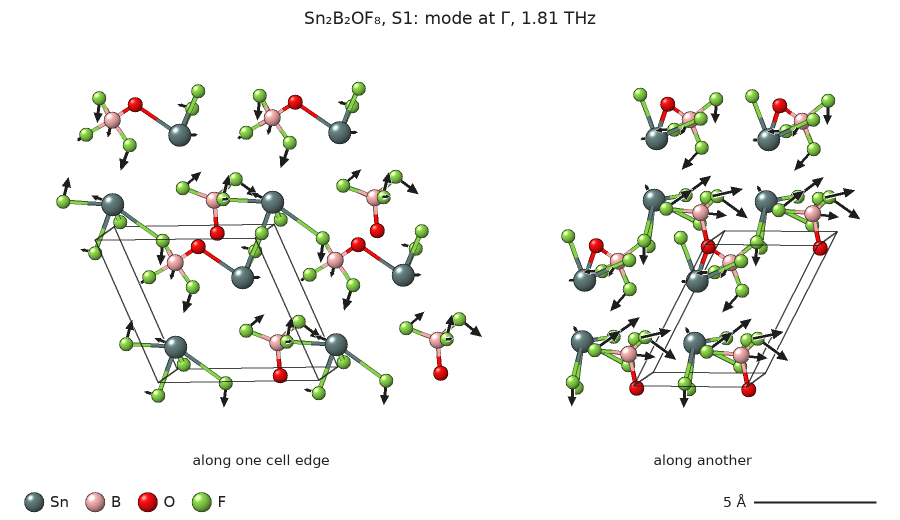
The lowest optical mode at Γ, in S1: 1.81 THz (60 cm⁻¹). By kinetic energy it is 71% F and 24% Sn. The arrows give the atoms' displacements, much enlarged and seen along two edges of the cell. Those under 15% of the largest are left out.

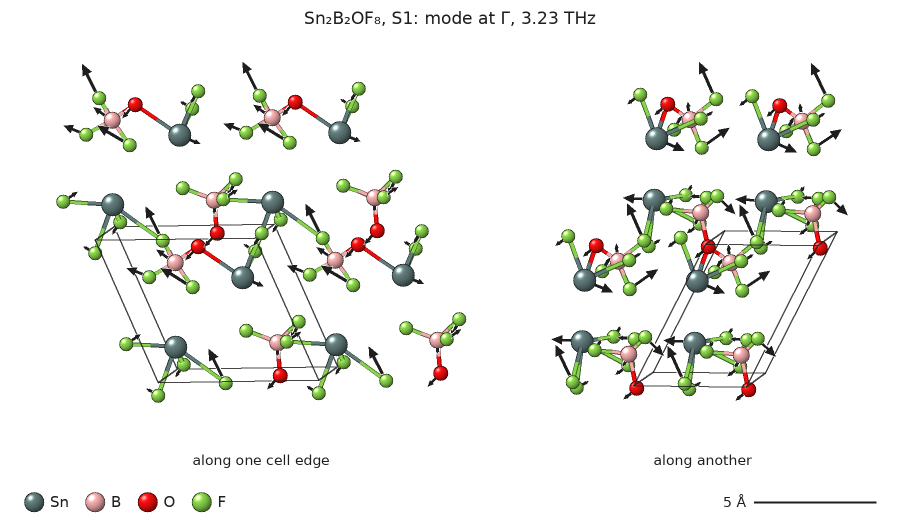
The mode at Γ in which Sn carries most of the motion, in S1: 3.23 THz (108 cm⁻¹). By kinetic energy it is 59% Sn and 38% F. The arrows give the atoms' displacements, much enlarged and seen along two edges of the cell. Those under 15% of the largest are left out.

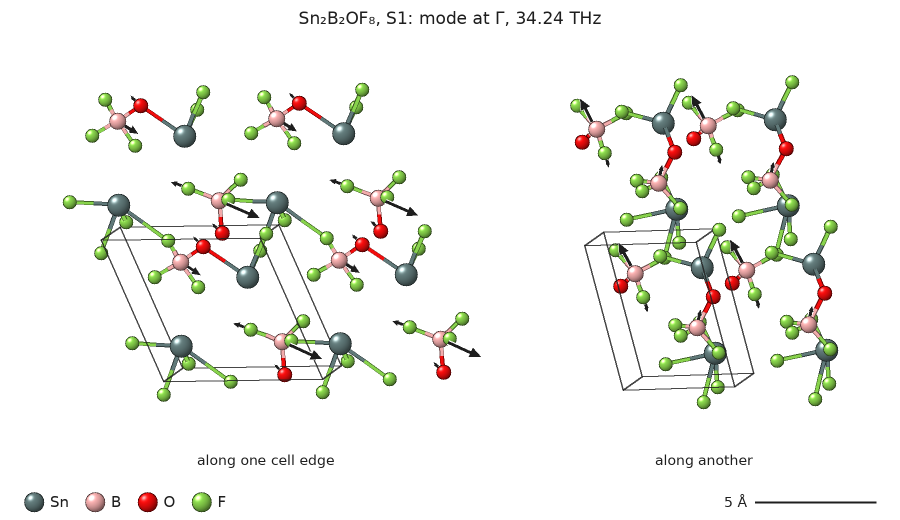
The highest mode at Γ, in S1: 34.24 THz (1142 cm⁻¹). By kinetic energy it is 81% B and 15% F. The arrows give the atoms' displacements, much enlarged and seen along two edges of the cell. Those under 15% of the largest are left out.

## S2, at +0.7 meV/atom

Harmonic phonons, in a supercell of 78 atoms: the mean frequency is 12.09 THz and the highest 35.40 THz.
This small supercell only interpolates most wave vectors, so imaginary modes in it are weak evidence of instability. They came out at q = (0, 0.5, 0.5), 2.56i THz; q = (0, 0.5, 0), 2.53i THz; q = (0.5, 0, 0), 1.81i THz; q = (0.5, 0, 0.5), 1.79i THz.
On the mesh, 3.6% of the modes came out below 0.3i THz. Imaginary modes count as real in what follows.
The zero-point energy is 75.6 meV/atom. The vibrational free energy is 37.0 meV/atom at 300 K and -193.2 at 900 K, with entropies of 2.85 and 5.67 k per atom.

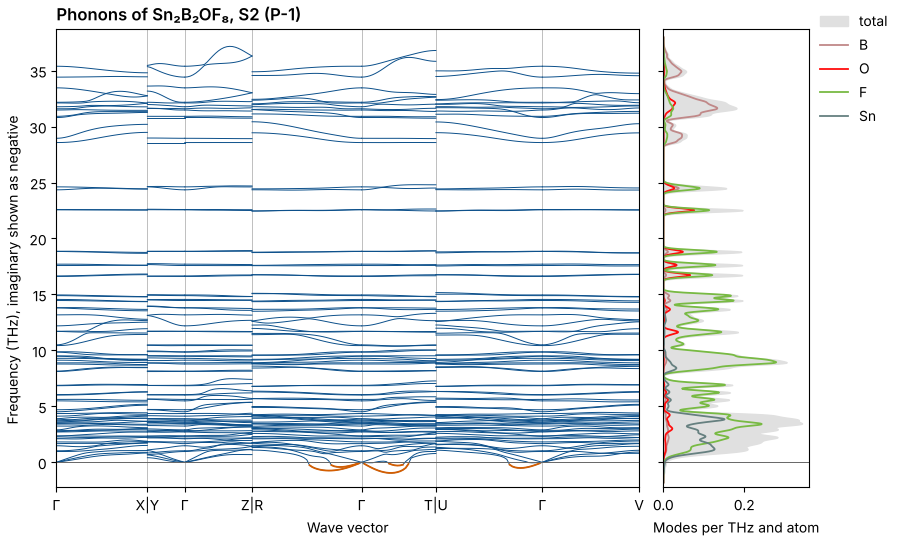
The phonon dispersion of S2, at +0.7 meV/atom, and its density of states by element, from finite displacements in a supercell of 832 atoms in the learned potential, with no splitting of longitudinal and transverse optical modes at Γ. A branch dips to 0.95i THz, but only where it is interpolated: at the wave vectors that the supercell holds, none is imaginary. The search's smaller supercell had given 2.56i THz at q = (0, 0.5, 0.5), which this one doesn't bear out. The top tenth of the frequency range, which ends near 37.2 THz, is 78% B and 15% F by kinetic energy, and the lowest 15% of the modes are 48% Sn and 45% F.

## S3, at +0.9 meV/atom

Harmonic phonons, in a supercell of 78 atoms: the mean frequency is 12.03 THz and the highest 35.33 THz.
This small supercell only interpolates most wave vectors, so imaginary modes in it are weak evidence of instability. They came out at q = (0, 0.5, 0), 1.88i THz; q = (0, 0.5, 0.5), 1.75i THz; q = (0, 0, 0.5), 1.09i THz; q = (0.5, 0.5, 0.5), 0.86i THz.
On the mesh, 1.7% of the modes came out below 0.3i THz. Imaginary modes count as real in what follows.
The zero-point energy is 74.8 meV/atom. The vibrational free energy is 34.7 meV/atom at 300 K and -199.8 at 900 K, with entropies of 2.93 and 5.75 k per atom.

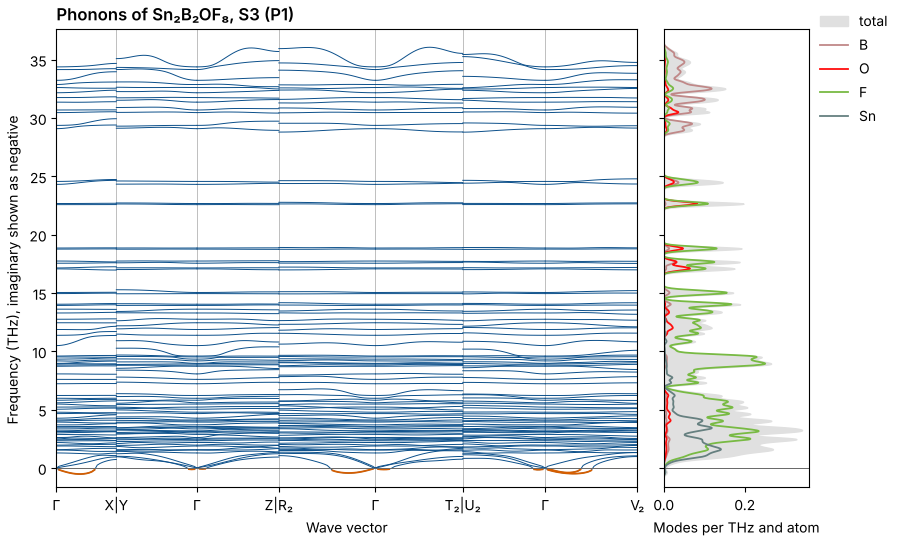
The phonon dispersion of S3, at +0.9 meV/atom, and its density of states by element, from finite displacements in a supercell of 832 atoms in the learned potential, with no splitting of longitudinal and transverse optical modes at Γ. A branch dips to 0.52i THz, but only where it is interpolated: at the wave vectors that the supercell holds, none is imaginary. The search's smaller supercell had given 1.88i THz at q = (0, 0.5, 0), which this one doesn't bear out. The top tenth of the frequency range, which ends near 36.2 THz, is 79% B and 16% F by kinetic energy, and the lowest 15% of the modes are 47% Sn and 46% F.
